# Compression and biaxial strain: Yb5Tl3F24, polymorph F1

The nominal charges in Yb5Tl3F24 are Yb +3, Tl +3 and F -1.

## Compression and biaxial strain of Yb5Tl3F24, polymorph F1

The elastic constants hold for small strains. These calculations go further, to see how the crystal stiffens under pressure, which of its bonds give way, and what it would cost to hold it to a substrate.

This polymorph has several orderings, and the values are for one of them: S6, 32 atoms in Cm, standing for 42% of the weight at 300 K.

### The set-up

The settings and the unstrained structure are those of the elastic constants: VASP with plane waves up to 600 eV and r²SCAN+rVV10, in a cell of 32 atoms with a 3×3×3 k-mesh. There is no spin polarisation or spin–orbit coupling. The 4f electrons of Yb are frozen in the core, as in the trivalent ion, so any moment of theirs, its coupling to strain and any change of valence are left out. The polymorph's first relaxation had them in the valence. They are frozen here because, with them in the valence and a U on them, the electrons of another structure of this crystal, S521, did not settle within the cycles and time allowed. Normal stresses first have the finite basis's offset taken off, which the strained cells put at 0.461 GPa, with tension positive, times the unstrained volume over the cell's own. The unstrained cell keeps a stress of -0.038 -0.067 -0.031 0.000 -0.001 0.000 GPa, with tension positive and in the order xx, yy, zz, yz, xz, xy. All pressures, stresses and energies here are counted from the unstrained cell's. A gap is the least over the k-mesh, whose points are in the calculated cell's reciprocal vectors, so the true one may be smaller, or none. A relaxation starts from a guess in the open learned potential PET-OMat, as far as that stays near the start, and DFT takes it to forces under 10 meV/Å, or 20 after eight points. One that doesn't get there may end by repeating its best geometry. For each point the listings have VASP's last cycle, its energy in eV and its stress, and then the largest force. The stress is in kbar, in the order xx, yy, zz, xy, yz, zx, and is positive in compression, so a tenth of the mean of the first three is a pressure in GPa. The unstrained cell's last point was:

```
DAV:  14    -0.523100826951E+03    0.69849E-09   -0.38453E-10  2115   0.143E-04
   1 F= -.52310083E+03 E0= -.52310083E+03  d E =-.916213E-22
  in kB      -4.23360    -3.94226    -4.29889    -0.00000    -0.00000     0.00520
```

The levels, in eV, are:

```
on the mesh  k = 0.0000 0.3333 0.3333  highest filled -0.7139  lowest empty 3.8093
on the mesh  k = 0.0000 0.0000 0.0000  highest filled -0.7665  lowest empty 3.0283
```

The gap is 3.0283 − (-0.7139) = 3.7422 eV.

### Under pressure

At each pressure the cell and the atoms relax to the least enthalpy, E + PV. The cell keeps its atoms and whatever symmetry it has, so a transition that needs a larger or less symmetric one would not show. Space groups are those found within 0.01 Å.

At a target of 2.00 GPa the points were:

```
point 1
DAV:   9    -0.523059806732E+03   -0.11936E-05   -0.19519E-06  3075   0.192E-02
   1 F= -.52305981E+03 E0= -.52305981E+03  d E =-.140853-116
  in kB      14.69447    12.95082    13.47902     0.00000    -0.00000    -0.02446
  largest force 26.7 meV/Å
point 2
DAV:   8    -0.523053919435E+03    0.13364E-05   -0.29890E-06  3090   0.217E-02
   1 F= -.52305392E+03 E0= -.52305392E+03  d E =-.521340E-89
  in kB      16.08015    16.24091    16.04207    -0.00000    -0.00000    -0.01063
  largest force 2.6 meV/Å
```

The last point's cell, positions and forces are:

```
  volume of cell :      359.77
      direct lattice vectors                 reciprocal lattice vectors
     4.368940525  0.000000000 -6.115118301     0.114263900 -0.074303340 -0.081893398
    -4.378309780  0.000000000 -6.108950952    -0.114379256  0.074303340 -0.081718152
     4.373625152  6.729172563 -0.003083674     0.000000000  0.148606681  0.000000000

 POSITION                                       TOTAL-FORCE (eV/Angst)
 -----------------------------------------------------------------------------------
      0.25948      4.58201     -5.09675         0.001453     -0.000860     -0.000199
      3.38553      0.00000     -6.27545        -0.000138      0.000000     -0.001441
      2.43154      5.50371    -10.18732         0.001116      0.000879      0.000603
      4.63311      2.14717     -5.09984         0.001453      0.000860     -0.000199
      4.64204      4.63927     -5.10421         0.000466     -0.000506     -0.000453
      2.43622      1.22546     -4.07529         0.001116     -0.000879      0.000603
     -0.86769      0.00000     -6.32847        -0.001106      0.000000     -0.000944
     -1.78358      3.35903     -6.02145         0.000263      0.000486      0.000106
      2.43655      5.49598     -4.07775         0.000930      0.000596     -0.000387
      0.26842      2.08990     -5.10112         0.000466      0.000506     -0.000453
      2.59005      3.37014     -6.02454         0.000263     -0.000486      0.000106
      0.37207      0.00000     -3.21269         0.000502      0.000000     -0.000472
      1.26215      3.36631     -8.96060        -0.000264     -0.000907      0.001451
      1.26684      3.36286     -2.84857        -0.000264      0.000907      0.001451
      1.37752      5.45575     -7.12916        -0.001201      0.000571      0.000717
     -0.79843      2.08178     -8.14226        -0.002363      0.001021     -0.000294
      3.58439      4.64733     -2.03449         0.000658      0.000079     -0.000717
      1.38221      1.27342     -1.01713        -0.001201     -0.000571      0.000717
      0.39566      0.00000     -9.25833         0.000398     -0.000000      0.000575
     -1.93708      1.23320     -4.07467         0.000930     -0.000596     -0.000387
      5.76962      5.46025     -7.12425        -0.000233      0.000021      0.000254
      3.57971      2.08184     -8.14653         0.000658     -0.000079     -0.000717
      3.57519      4.64739     -8.14534        -0.002363     -0.001021     -0.000294
      1.39600      1.26892     -7.12117        -0.000233     -0.000021      0.000254
      1.05286      0.00000     -5.31669         0.001020     -0.000000      0.000365
     -1.63792      0.00000     -8.35577        -0.001552      0.000000     -0.000499
      4.92229      3.38431     -6.91406        -0.001275     -0.000551     -0.000355
      2.74046      0.00000     -8.37551        -0.000775     -0.000000      0.000934
      0.54867      3.34486     -6.91098        -0.001275      0.000551     -0.000355
     -3.37484      0.00000     -5.29642        -0.000650      0.000000     -0.000071
      3.20864      3.36710     -3.87078         0.001600      0.000050      0.000051
      3.20395      3.36207     -9.98282         0.001600     -0.000050      0.000051
 -----------------------------------------------------------------------------------
    total drift:                               -0.002007      0.000192     -0.003795
```

The levels, in eV, are:

```
on the mesh  k = 0.0000 0.3333 0.3333  highest filled -0.5107  lowest empty 4.0876
on the mesh  k = 0.0000 0.0000 0.0000  highest filled -0.5590  lowest empty 3.2743
```

The gap is 3.2743 − (-0.5107) = 3.7850 eV.

At a target of 5.00 GPa the points were:

```
point 1
DAV:  11    -0.522901951434E+03   -0.19132E-07   -0.71631E-07  2250   0.105E-02
   1 F= -.52290195E+03 E0= -.52290195E+03  d E =-.870829E-29
  in kB      42.93204    40.09504    41.04849    -0.00000     0.00000    -0.06774
  largest force 36.4 meV/Å
point 2
DAV:  10    -0.522874405464E+03    0.62383E-06   -0.18343E-06  2280   0.184E-02
   1 F= -.52287441E+03 E0= -.52287441E+03  d E =-.907273E-30
  in kB      45.48025    45.58800    45.54946    -0.00000    -0.00000    -0.03341
  largest force 4.3 meV/Å
```

The last point's cell, positions and forces are:

```
  volume of cell :      351.32
      direct lattice vectors                 reciprocal lattice vectors
     4.285547237 -0.000000023 -6.133437709     0.116502029 -0.074830882 -0.081638565
    -4.292542652 -0.000000023 -6.125657971    -0.116649989  0.074830881 -0.081505522
     4.289044945  6.681733390 -0.003889894     0.000000000  0.149661763 -0.000000001

 POSITION                                       TOTAL-FORCE (eV/Angst)
 -----------------------------------------------------------------------------------
      0.28812      4.55295     -5.10640         0.001506      0.000749     -0.000826
      3.29813     -0.00000     -6.28354        -0.000285     -0.000000     -0.001404
      2.41745      5.46296    -10.22826         0.000206      0.000182      0.000546
      4.57716      2.12879     -5.11029         0.001506     -0.000749     -0.000826
      4.57900      4.60600     -5.11366         0.000353      0.000182      0.000219
      2.42094      1.21878     -4.09871         0.000206     -0.000182      0.000546
     -0.89081     -0.00000     -6.32866        -0.003895      0.000000      0.001829
     -1.72329      3.33613     -6.04705         0.000044      0.000335     -0.001407
      2.42356      5.45617     -4.09287         0.000798     -0.000148      0.000323
      0.28996      2.07573     -5.10977         0.000353     -0.000182      0.000219
      2.56576      3.34560     -6.05094         0.000044     -0.000335     -0.001407
      0.40324     -0.00000     -3.20496         0.001361      0.000000      0.001132
      1.20840      3.34276     -9.00056        -0.003555     -0.000164     -0.000757
      1.21190      3.33897     -2.87101        -0.003555      0.000164     -0.000757
      1.32337      5.41310     -7.15893         0.000959     -0.000554     -0.001659
     -0.81000      2.06274     -8.15926        -0.000017     -0.000220     -0.000028
      3.48545      4.61579     -2.03320         0.001217      0.000853      0.001558
      1.32687      1.26863     -1.02938         0.000959      0.000554     -0.001659
      0.41603     -0.00000     -9.27665         0.000308      0.000000      0.002855
     -1.86549      1.22557     -4.08898         0.000798      0.000148      0.000323
      5.63072      5.42162     -7.14955         0.000706     -0.000468     -0.000029
      3.48196      2.06595     -8.16275         0.001217     -0.000853      0.001558
      3.47905      4.61899     -8.16315        -0.000017      0.000220     -0.000028
      1.34167      1.26011     -7.14566         0.000706      0.000468     -0.000029
      1.04648     -0.00000     -5.33746         0.001998      0.000000      0.001263
     -1.62760     -0.00000     -8.38772        -0.001978     -0.000000     -0.000994
      4.81061      3.35925     -6.93142        -0.001782     -0.000017      0.000831
      2.67208     -0.00000     -8.39981        -0.000901      0.000000      0.000631
      0.52156      3.32248     -6.92753        -0.001782      0.000017      0.000831
     -3.28393     -0.00000     -5.31772        -0.000942      0.000000      0.000494
      3.16501      3.34145     -3.87756         0.001732     -0.000353     -0.001675
      3.16151      3.34028    -10.00711         0.001732      0.000353     -0.001675
 -----------------------------------------------------------------------------------
    total drift:                               -0.003157     -0.000064     -0.001059
```

The levels, in eV, are:

```
on the mesh  k = 0.0000 0.3333 0.3333  highest filled -0.3070  lowest empty 4.4234
on the mesh  k = 0.0000 0.0000 0.0000  highest filled -0.3388  lowest empty 3.5779
```

The gap is 3.5779 − (-0.3070) = 3.8849 eV.

At a target of 10.00 GPa the points were:

```
point 1
DAV:  10    -0.522456082335E+03   -0.11548E-05   -0.17398E-06  2250   0.815E-03
   1 F= -.52245608E+03 E0= -.52245608E+03  d E =-.104410E-99
  in kB      90.73599    86.80409    87.92168     0.00000     0.00000    -0.07451
  largest force 46.8 meV/Å
point 2
DAV:  10    -0.522383076700E+03    0.12469E-05   -0.26770E-06  2595   0.209E-02
   1 F= -.52238308E+03 E0= -.52238308E+03  d E =-.429861-107
  in kB      95.71246    95.61051    95.62648    -0.00000     0.00000    -0.02309
  largest force 3.2 meV/Å
```

The last point's cell, positions and forces are:

```
  volume of cell :      340.71
      direct lattice vectors                 reciprocal lattice vectors
     4.203956907 -0.000000000 -6.127443935     0.118780052 -0.075586709 -0.081706791
    -4.208431808 -0.000000000 -6.117946168    -0.118964451  0.075586709 -0.081619911
     4.206194358  6.614919524 -0.004748883    -0.000000000  0.151173419 -0.000000000

 POSITION                                       TOTAL-FORCE (eV/Angst)
 -----------------------------------------------------------------------------------
      0.31438      4.51116     -5.09592         0.002221     -0.000589     -0.000609
      3.21826     -0.00000     -6.26901        -0.001669     -0.000000     -0.002387
      2.40222      5.40739    -10.22765         0.001159      0.001440      0.000388
      4.52058      2.10376     -5.10067         0.002221      0.000589     -0.000609
      4.51746      4.55801     -5.10186         0.000813     -0.000162     -0.000036
      2.40446      1.20753     -4.10495         0.001159     -0.001440      0.000388
     -0.90748     -0.00000     -6.30352        -0.002191      0.000000      0.000680
     -1.67180      3.30298     -6.04381        -0.000152      0.000604     -0.001633
      2.40883      5.40072     -4.09219         0.001635      0.000982      0.000272
      0.31126      2.05691     -5.09711         0.000813      0.000162     -0.000036
      2.53439      3.31194     -6.04856        -0.000152     -0.000604     -0.001633
      0.42062     -0.00000     -3.19262         0.000675      0.000000      0.000947
      1.16055      3.31000     -9.00369        -0.002597     -0.001034      0.001002
      1.16278      3.30492     -2.88100        -0.002597      0.001034      0.001002
      1.27234      5.35669     -7.16477        -0.000187     -0.000592     -0.000926
     -0.81896      2.03997     -8.14158        -0.001151      0.000630     -0.000487
      3.38829      4.56828     -2.02057         0.000868      0.000316      0.001091
      1.27458      1.25823     -1.04208        -0.000187      0.000592     -0.000926
      0.42893     -0.00000     -9.26178        -0.000562      0.000000      0.003108
     -1.79736      1.21420     -4.08744         0.001635     -0.000982      0.000272
      5.49526      5.36897     -7.14820         0.000621     -0.000659      0.000001
      3.38605      2.04664     -8.14327         0.000868     -0.000316      0.001091
      3.38724      4.57495     -8.14632        -0.001151     -0.000630     -0.000487
      1.28907      1.24595     -7.14345         0.000621      0.000659      0.000001
      1.03743     -0.00000     -5.33503         0.001949      0.000000      0.001180
     -1.60763     -0.00000     -8.38476        -0.002446     -0.000000     -0.001670
      4.70835      3.32422     -6.92195        -0.001515     -0.000482      0.000860
      2.61110     -0.00000     -8.39016        -0.000926     -0.000000     -0.000370
      0.50215      3.29070     -6.91720        -0.001515      0.000482      0.000860
     -3.19817     -0.00000     -5.31869        -0.000617      0.000000      0.001528
      3.11913      3.30657     -3.86953         0.001180     -0.000578     -0.001432
      3.11689      3.30835     -9.99223         0.001180      0.000578     -0.001432
 -----------------------------------------------------------------------------------
    total drift:                               -0.002067     -0.000049     -0.001535
```

The levels, in eV, are:

```
on the mesh  k = 0.0000 0.3333 0.3333  highest filled -0.0527  lowest empty 4.9052
on the mesh  k = 0.0000 0.0000 0.0000  highest filled -0.0658  lowest empty 4.0264
```

The gap is 4.0264 − (-0.0527) = 4.0791 eV.

Together, the points are:

| pressure (GPa) | volume (Å³/atom) | energy (meV/atom) | a, b, c (Å) | space group | gap (eV) | Tl–F (Å) | Yb–F (Å) |
| --- | --- | --- | --- | --- | --- | --- | --- |
| 0.000 | 11.497 | 0.00 | 8.9547, 13.5272, 7.5453 | Cm | 3.742 | 2.2625 | 2.2664 |
| 2.038 | 11.243 | 1.47 | 8.7473, 13.4583, 7.5155 | Cm | 3.785 | 2.2565 | 2.2518 |
| 4.992 | 10.979 | 7.08 | 8.5781, 13.3635, 7.4823 | Cm | 3.885 | 2.2481 | 2.2367 |
| 10.018 | 10.647 | 22.43 | 8.4124, 13.2298, 7.4309 | Cm | 4.079 | 2.2338 | 2.2169 |

By 10.02 GPa the crystal's lengths have changed by -2.53% on average, and its mean bond lengths by -1.27% for Tl–F and -2.19% for Yb–F. The columns of bonds follow the same pairs of atoms at every pressure, those that at rest are within 1.2 times an atom's nearest distance and under 1 Å longer than the sum of the covalent radii, or else under 1.1 times that sum, counting only a cation's distances to anions.

The Birch–Murnaghan equation of third order is P = (3K/2)(x⁷ − x⁵)[1 + (3/4)(K′ − 4)(x² − 1)], with x = (V₀/V)^(1/3). With V₀ held at 11.497 Å³/atom, a fit to 4 points gives K = 78.5 ± 1.1 GPa and K′ = 14.81 ± 0.55, where the error bars are the standard errors of the fit. It returns the pressures 0.000 2.060 4.974 10.022 GPa, and misses none by more than 0.021. A single crystal under pressure has the same stress everywhere, so K should equal Reuss's bound from the elastic tensor, which is 70.2 GPa.

The parabola through the three points nearest to zero pressure gives the gap a slope of +15.8 ± 7.1 meV/GPa. Against the logarithm of the volume the slope, which is the gap's deformation potential, is -0.80 ± 0.27 eV. The error bar is the largest change as further points join the fit.

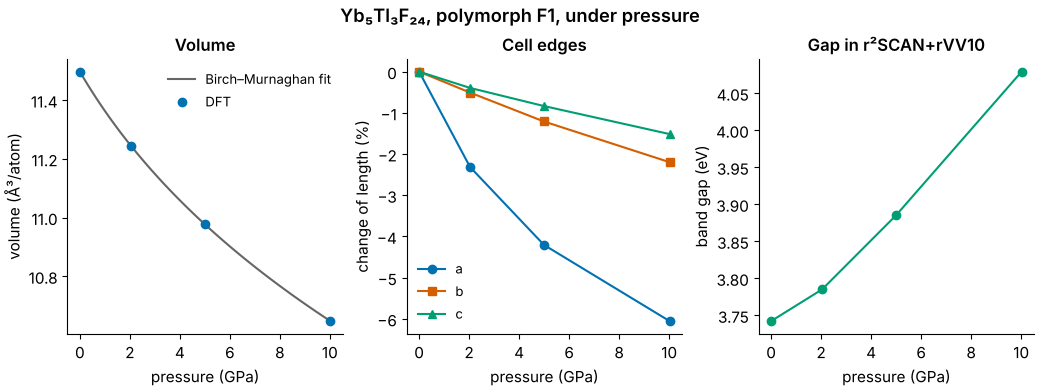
The volume of polymorph F1 against pressure (left), and the change in its cell's edges (middle) and its gap in DFT (right). That is the conventional Cm cell of these runs, whose a, b and c at rest are 8.95, 13.53 and 7.55 Å. At 10.02 GPa the volume is 7.4% smaller than at rest.

### As a strained film

The (0 1 0) planes are the lattice's most widely spaced, with the normal (0.00, 1.00, 0.00), and are the one orientation tried for a film. That plane is stretched or squeezed equally in all directions, as a substrate would hold it, with a positive misfit for a stretch, while the atoms, the thickness and the tilt of the cell's third axis relax. The cell is bulk crystal, with no surface or interface.

At a misfit of -2.0% the points were:

```
point 1
DAV:   9    -0.522886340843E+03   -0.87705E-06   -0.26509E-06  3255   0.187E-02
   1 F= -.52288634E+03 E0= -.52288634E+03  d E =-.198555E-12
  in kB      34.07415    -6.98118    52.99538    -0.00000     0.00000    -0.66982
  largest force 28.1 meV/Å
point 2
DAV:   7    -0.522886994004E+03    0.13500E-05   -0.25141E-06  2805   0.199E-02
   1 F= -.52288699E+03 E0= -.52288699E+03  d E =-.317081-129
  in kB      34.80415    -4.23890    54.30867    -0.00000     0.00000    -0.64987
  largest force 1.5 meV/Å
```

The last point's cell, positions and forces are:

```
  volume of cell :      358.56
      direct lattice vectors                 reciprocal lattice vectors
     4.382645900 -0.000000000 -5.955648200     0.113901082 -0.072847657 -0.084090241
    -4.392925900 -0.000000000 -5.950262600    -0.114004174  0.072847657 -0.083893459
     4.387785900  6.863638719 -0.002692800    -0.000000000  0.145695314 -0.000000000

 POSITION                                       TOTAL-FORCE (eV/Angst)
 -----------------------------------------------------------------------------------
      0.23755      4.67104     -4.95962        -0.000442      0.001117     -0.000322
      3.40722     -0.00000     -6.10058        -0.000212      0.000000      0.000547
      2.41622      5.61631     -9.92572        -0.000343     -0.000698      0.000458
      4.62534      2.19260     -4.96232        -0.000442     -0.001117     -0.000322
      4.63664      4.73363     -4.96414         0.000156      0.000941     -0.000225
      2.42136      1.24733     -3.97276        -0.000343      0.000698      0.000458
     -0.86368     -0.00000     -6.14720         0.000565     -0.000000     -0.000491
     -1.80297      3.42424     -5.87552         0.000277     -0.000147     -0.000083
      2.42219      5.60597     -3.97807         0.000407     -0.000677     -0.000477
      0.24885      2.13001     -4.96145         0.000156     -0.000941     -0.000225
      2.58482      3.43940     -5.87821         0.000277      0.000147     -0.000083
      0.35754     -0.00000     -3.11630         0.000739      0.000000      0.000434
      1.27347      3.43417     -8.74342         0.000167     -0.000250      0.000183
      1.27861      3.42947     -2.79046         0.000167      0.000250      0.000183
      1.40188      5.56659     -6.95205        -0.000217     -0.000927     -0.000060
     -0.78035      2.12330     -7.92435        -0.000751     -0.000357      0.000457
      3.61597      4.73610     -1.97446        -0.000031      0.000819     -0.000017
      1.40702      1.29705     -0.99909        -0.000217      0.000927     -0.000060
      0.38415     -0.00000     -9.00769         0.000059     -0.000000     -0.000184
     -1.96560      1.25767     -3.97538         0.000407      0.000677     -0.000477
      5.80832      5.57238     -6.94371        -0.000498     -0.000606     -0.000312
      3.61083      2.12754     -7.92742        -0.000031     -0.000819     -0.000017
      3.60744      4.74034     -7.92704        -0.000751      0.000357      0.000457
      1.42054      1.29126     -6.94101        -0.000498      0.000606     -0.000312
      1.05137     -0.00000     -5.18045         0.000475      0.000000      0.000401
     -1.63315     -0.00000     -8.14583        -0.000860      0.000000      0.000146
      4.94757      3.45487     -6.72601        -0.000776     -0.000319     -0.000378
     -1.62576     -0.00000     -2.20998        -0.000748     -0.000000     -0.000575
      0.55978      3.40877     -6.72332        -0.000776      0.000319     -0.000378
     -3.38781     -0.00000     -5.16817         0.001483      0.000000      0.000355
      3.21702      3.43544     -3.76233         0.001300      0.000008      0.000458
      3.21188      3.42820     -9.71528         0.001300     -0.000008      0.000458
 -----------------------------------------------------------------------------------
    total drift:                               -0.003811     -0.000098      0.002637
```

The levels, in eV, are:

```
on the mesh  k = 0.0000 0.3333 0.3333  highest filled -0.5416  lowest empty 4.2086
on the mesh  k = 0.0000 0.0000 0.0000  highest filled -0.5565  lowest empty 3.3954
```

The gap is 3.3954 − (-0.5416) = 3.9370 eV.

At a misfit of +2.0% the points were:

```
point 1
DAV:  11    -0.522918380360E+03   -0.21864E-06   -0.74071E-07  2250   0.106E-02
   1 F= -.52291838E+03 E0= -.52291838E+03  d E =-.232041-106
  in kB     -29.70344    -0.76979   -51.94812     0.00000    -0.00000     0.47243
  largest force 30.6 meV/Å
point 2
DAV:   7    -0.522919470436E+03    0.59939E-06   -0.10492E-05  4125   0.254E-02
   1 F= -.52291947E+03 E0= -.52291947E+03  d E =-.304864E-89
  in kB     -30.55358    -4.02325   -53.20104     0.00000    -0.00000     0.42894
  largest force 2.5 meV/Å
```

The last point's cell, positions and forces are:

```
  volume of cell :      377.95
      direct lattice vectors                 reciprocal lattice vectors
     4.561529500 -0.000000017 -6.198735800     0.109434372 -0.074867101 -0.080792584
    -4.572229000  0.000000017 -6.193130400    -0.109533421  0.074867101 -0.080603521
     4.566879275  6.678500881 -0.002802700     0.000000001  0.149734202  0.000000000

 POSITION                                       TOTAL-FORCE (eV/Angst)
 -----------------------------------------------------------------------------------
      0.20689      4.54657     -5.19792        -0.000163     -0.000392     -0.000942
      3.61709     -0.00000     -6.41224         0.000952     -0.000000     -0.000378
      2.47399      5.46438    -10.28795        -0.000167      0.000091      0.000855
      4.77377      2.13193     -5.20073        -0.000163      0.000392     -0.000942
      4.79405      4.60341     -5.20566         0.000409     -0.000401     -0.000517
      2.47934      1.21412     -4.09201        -0.000167     -0.000091      0.000855
     -0.81592      0.00000     -6.46327        -0.000680      0.000000      0.000064
     -1.94915      3.33356     -6.04317        -0.000342     -0.000666      0.000318
      2.47557      5.45273     -4.10335        -0.000070     -0.000182      0.000548
      0.22717      2.07509     -5.20285         0.000409      0.000401     -0.000517
      2.61773      3.34494     -6.04598        -0.000342      0.000666      0.000318
      0.26475     -0.00000     -3.34330         0.000474     -0.000000      0.000383
      1.39921      3.34063     -9.03362        -0.001123      0.000548      0.000656
      1.40456      3.33787     -2.83769        -0.001123     -0.000548      0.000656
      1.49651      5.42308     -7.21322         0.000277      0.000334     -0.000344
     -0.77693      2.07775     -8.26756        -0.000242      0.000493     -0.000056
      3.79852      4.60659     -2.07839         0.000866      0.000124      0.000128
      1.50186      1.25543     -1.01729         0.000277     -0.000334     -0.000344
      0.32545     -0.00000     -9.44401        -0.001521      0.000000     -0.000766
     -2.09131      1.22577     -4.10055        -0.000070      0.000182      0.000548
      6.07662      5.42397     -7.20532         0.000245     -0.000208      0.000367
      3.79317      2.07191     -8.27432         0.000866     -0.000124      0.000128
      3.78995      4.60075     -8.27037        -0.000242     -0.000493     -0.000056
      1.50974      1.25453     -7.20251         0.000245      0.000208      0.000367
      1.06259     -0.00000     -5.36957        -0.000658      0.000000      0.000213
     -1.64038      0.00000     -8.44374         0.001624     -0.000000     -0.000603
      5.19731      3.35758     -7.02765         0.000885     -0.000357     -0.000224
     -1.65212      0.00000     -2.27557         0.002088     -0.000000      0.000218
      0.63043      3.32092     -7.02484         0.000885      0.000357     -0.000224
     -3.56135      0.00000     -5.35677        -0.002146      0.000000     -0.001365
      3.31678      3.34316     -3.93792        -0.000641     -0.000887      0.000329
      3.31143      3.33535    -10.13385        -0.000641      0.000887      0.000329
 -----------------------------------------------------------------------------------
    total drift:                               -0.004439     -0.000072      0.000556
```

The levels, in eV, are:

```
on the mesh  k = 0.3333 -0.3333 0.3333  highest filled -0.8786  lowest empty 3.3554
on the mesh  k = 0.0000 0.0000 0.0000  highest filled -0.9153  lowest empty 2.6659
```

The gap is 2.6659 − (-0.8786) = 3.5445 eV.

The stress that the unstrained cell keeps does work on any strain, which would favour one sign. So the strain energy is the energy less V₀ σ₀:ε, where ε is the whole strain of the relaxed cell. Together, the points are:

| misfit (%) | energy (meV/atom) | strain energy (meV/atom) | from the elastic tensor (meV/atom) | mean tension in the plane (GPa) | strain along the normal (%) | space group | gap (eV) |
| --- | --- | --- | --- | --- | --- | --- | --- |
| -2.0 | 6.68 | 6.65 | 6.17 | -4.894 | 1.48 | Cm | 3.937 |
| 0.0 | 0.00 | 0.00 | 0.00 | 0.000 | 0.00 | Cm | 3.742 |
| 2.0 | 5.67 | 5.71 | 6.17 | 3.773 | -1.26 | Cm | 3.545 |

The elastic tensor gives this plane a biaxial modulus M of 215.1 GPa, an energy of M e² per volume, and a strain along the normal of -0.68 e. The strain energies depart from that as the response stops being linear.

A strain can split a band edge or change which band it is, so the gap's slope is given for each side, from the unstrained point and the nearest other. For each 1% by which the misfit rises it is -97 meV when squeezed and -99 meV when stretched.

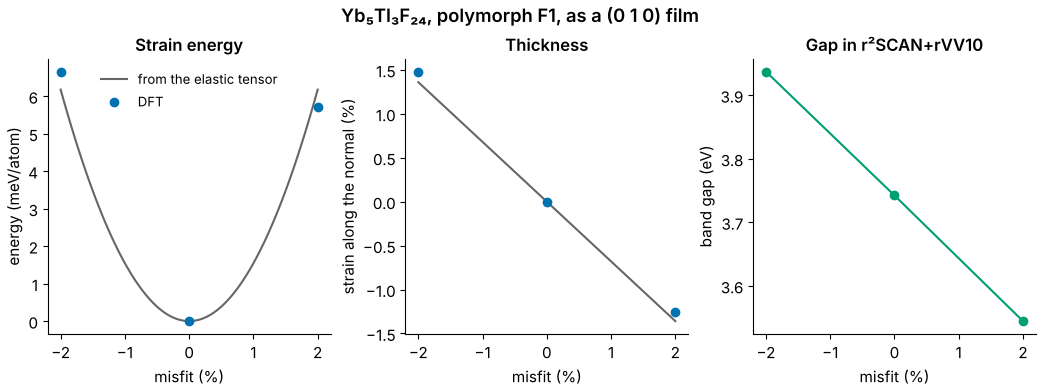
The strain energy of polymorph F1 when its (0 1 0) plane is stretched or squeezed equally in all directions (left), and its strain along the normal (middle) and its gap in DFT (right). The grey lines are what the elastic tensor predicts.

The 4f shell of Yb is in the core here, and was in the valence in the polymorph's first relaxation, and this cell is 1.7% smaller in volume than that one. No error bar covers that change, and any gap of these cells has no 4f levels, so it isn't comparable with that relaxation's.

At 14.8 the fitted K′ is far from the 4 about which the Birch–Murnaghan form is expanded, so the fitted values only summarise the points.

The fitted bulk modulus, 78.5 GPa, disagrees with the 70.2 GPa that the elastic tensor gives for a small pressure, so the fit describes the range rather than the crystal at rest.

The gap's deformation potential should equal minus the bulk modulus times its slope with pressure, but the fits give −0.80 and −1.24 eV, so the points are too far apart to fix it more closely.

### How far to trust it

The error bars are those of the fits, and leave out the functional's error and the effect of temperature. These runs follow this polymorph alone, in its own cell and symmetry, so they would miss most transitions.

Further known sources of error: the size of the finite steps or strains.
